# Isotope shifts of the vibrations: Na5Zn3CuSi3Se3Cl18, polymorph F1

The nominal charges in Na5Zn3CuSi3Se3Cl18 are Na +1, Zn +2, Cu +1, Si +4, Se -2 and Cl -1.

The state of this polymorph that was run is F1-1.

The modes are from r²SCAN+rVV10, in our DFT code.

Changing an isotope changes the masses and leaves the force constants alone, so the shifts show which atoms each line belongs to. The dynamical matrix was built again from the force constants that were calculated for the vibrations at Γ, with each of the elements below in turn given another mass, and modes were paired by the overlap of their eigenvectors. A star marks a pair whose squared overlap is under 0.7, where the new mass mixes neighbouring modes and the shift means little. The masses are physical constants.

| Element | Usual mass (amu) | Substituted mass (amu) |
| --- | --- | --- |
| Si | 28.085 | 29.974 |
| Cl | 35.450 | 36.966 |
| Cu | 63.546 | 64.928 |
| Zn | 65.380 | 67.925 |
| Se | 78.971 | 81.917 |

| cm⁻¹ | Symmetry | Si's share (%), and shift with ³⁰Si (cm⁻¹) | Cl's share (%), and shift with ³⁷Cl (cm⁻¹) | Cu's share (%), and shift with ⁶⁵Cu (cm⁻¹) | Zn's share (%), and shift with ⁶⁸Zn (cm⁻¹) | Se's share (%), and shift with ⁸²Se (cm⁻¹) |
| --- | --- | --- | --- | --- | --- | --- |
| 25.2 | A | 5, -0.04 | 73, -0.38 | 2, -0.01 | 7, -0.04 | 7, -0.03 |
| 29.9 | A | 4, -0.04 | 64, -0.40 | 3, -0.01 | 9, -0.06 | 8, -0.05 |
| 32.6 | A | 8, -0.08 | 58, -0.39 | 2, -0.01 | 6, -0.04 | 20, -0.12 |
| 38.4 | A | 4, -0.05 | 70, -0.57 | 6, -0.03 | 4, -0.03 | 12, -0.09 |
| 39.7 | A | 4, -0.05 | 53, -0.43 | 5, -0.02 | 12, -0.09 | 15, -0.11 |
| 41.9 | A | 4, -0.06 | 61, -0.53 | 9, -0.04 | 9, -0.08 | 8, -0.07 |
| 45.0 | A | 4, -0.06 | 54, -0.53 | 12, -0.06 | 10, -0.09 | 11, -0.09 |
| 45.3 | A | 6, -0.09 | 67, -0.62 | 3, -0.02 | 4, -0.04 | 6, -0.05 |
| 48.0 | A | 7, -0.11 | 51, -0.54 | 1, 0.00 | 13, -0.13 | 23, -0.21 |
| 49.7 | A | 4, -0.07 | 53, -0.53 | 1, 0.00 | 15, -0.14 | 17, -0.15 |
| 52.1 | A | 4, -0.06 | 61, -0.66 | 3, -0.01 | 8, -0.08 | 9, -0.08 |
| 54.5 | A | 3, -0.05 | 48, -0.55 | 1, -0.01 | 19, -0.20 | 25, -0.25 |
| 57.6 | A | 3, -0.05 | 57, -0.69 | 3, -0.02 | 16, -0.18 | 12, -0.13 |
| 59.5 | A | 3, -0.06 | 52, -0.66 | 8, -0.06 | 18, -0.21 | 9, -0.10 |
| 62.0 | A | 3, -0.06 | 47, -0.61 | 11, -0.07 | 7, -0.09 | 17, -0.20 |
| 64.7 | A | 3, -0.07 | 56, -0.77 | 1, -0.01 | 12, -0.16 | 9, -0.11 |
| 65.7 | A | 2, -0.05 | 59, -0.84 | 2, -0.02 | 11, -0.16 | 17, -0.20 |
| 65.9 | A | 2, -0.04 | 52, -0.69 | 7, -0.04 | 17, -0.20 | 11, -0.13 |
| 69.0 | A | 3, -0.06 | 33, -0.47 | 52, -0.39 | 6, -0.08 | 4, -0.06 |
| 73.2 | A | 3, -0.06 | 66, -1.02 | 1, -0.01 | 5, -0.06 | 4, -0.06 |
| 74.8 | A | 2, -0.06 | 55, -0.86 | 6, -0.05 | 11, -0.17 | 9, -0.13 |
| 76.2 | A | 1, -0.02 | 42, -0.67 | 6, -0.05 | 14, -0.21 | 11, -0.16 |
| 79.8 | A | 3, -0.09 | 50, -0.83 | 7, -0.06 | 12, -0.20 | 6, -0.09 |
| 82.4 | A | 0, -0.01 | 48, -0.83 | 4, -0.03 | 19, -0.29 | 2, -0.03 |
| 84.2 | A | 4, -0.12 | 44, -0.79 | 3, -0.03 | 9, -0.15 | 9, -0.14 |
| 86.6 | A | 2, -0.06 | 48, -0.94 | 0, 0.00 | 17, -0.28 | 6, -0.10 |
| 87.2 | A | 2, -0.07 | 59, -0.99 | 1, -0.01 | 10, -0.17 | 6, -0.09 |
| 91.4 | A | 1, -0.04 | 59, -1.11 | 1, -0.01 | 15, -0.25 | 10, -0.16 |
| 94.1 | A | 1, -0.03 | 60, -1.20 | 4, -0.04 | 8, -0.15 | 7, -0.12 |
| 100.7 | A | 1, -0.04 | 54, -1.16 | 1, -0.01 | 12, -0.24 | 2, -0.04 |
| 102.6 | A | 1, -0.04 | 54, -1.18 | 2, -0.02 | 13, -0.26 | 3, -0.05 |
| 103.4 | A | 2, -0.05 | 67, -1.41 | 1, -0.01 | 7, -0.14 | 3, -0.05 |
| 109.2 | A | 2, -0.06 | 57, -1.32 | 1, -0.01 | 7, -0.16 | 5, -0.10 |
| 111.1 | A | 1, -0.03 | 46, -1.05 | 0, 0.00 | 19, -0.41 | 1, -0.02 |
| 112.8 | A | 1, -0.04 | 51, -1.21 | 1, -0.01 | 4, -0.09 | 4, -0.08 |
| 115.0 | A | 2, -0.08 | 50, -1.21 | 2, -0.02 | 13, -0.28 | 4, -0.08 |
| 119.5 | A | 3, -0.13 | 65, -1.59 | 0, 0.00 | 10, -0.23 | 3, -0.08 |
| 121.3 | A | 1, -0.04 | 71, -1.80 | 0, 0.00 | 1, -0.02 | 1, -0.02 |
| 122.4 | A | 3, -0.11 | 58, -1.50 | 2, -0.02 | 6, -0.15 | 7, -0.17 |
| 126.6 | A | 3, -0.12 | 60, -1.59 | 9, -0.12 | 3, -0.07 | 3, -0.08 |
| 130.7 | A | 2, -0.11 | 68, -1.92 | 4, -0.06 | 5, -0.16 | 3, -0.06 |
| 131.5 | A | 1, -0.06 | 58, -1.55 | 1, -0.02 | 9, -0.21 | 3, -0.06 |
| 133.4 | A | 3, -0.12 | 66, -1.87 | 4, -0.05 | 4, -0.10 | 3, -0.08 |
| 134.1 | A | 2, -0.09 | 58, -1.56 | 4, -0.05 | 6, -0.16 | 4, -0.09 |
| 138.0 | A | 1, -0.07 | 68, -1.95 | 0, 0.00 | 6, -0.17 | 5, -0.12 |
| 139.9 | A | 1, -0.05 | 52, -1.55 | 1, -0.02 | 5, -0.13 | 4, -0.10 |
| 141.9 | A | 0, -0.01 | 54, -1.54 | 0, 0.00 | 5, -0.14 | 1, -0.03 |
| 146.6 | A | 2, -0.08 | 67, -2.04 | 1, -0.01 | 7, -0.20 | 7, -0.19 |
| 150.1 | A | 2, -0.08 | 48, -1.51 | 0, 0.00 | 6, -0.18 | 3, -0.07 |
| 154.6 | A | 3, -0.14 | 59, -1.88 | 1, -0.01 | 4, -0.11 | 10, -0.27 |
| 157.2 | A | 1, -0.03 | 63, -2.03 | 1, -0.01 | 3, -0.10 | 5, -0.13 |
| 159.0 | A | 0, -0.01 | 63, -2.08 | 0, 0.00 | 4, -0.13 | 2, -0.05 |
| 161.4 | A | 2, -0.10 | 49, -1.68 | 8, -0.14 | 11, -0.33 | 22, -0.64 |
| 164.6 | A | 1, -0.06 | 67, -2.28 | 0, 0.00 | 2, -0.05 | 7, -0.20 |
| 169.7 | A | 1, -0.03 | 49, -1.70 | 0, -0.01 | 3, -0.11 | 1, -0.04 |
| 174.2 | A | 1, -0.05 | 65, -2.32 | 1, -0.01 | 8, -0.28 | 9, -0.32 |
| 180.2 | A | 3, -0.19 | 46, -1.75 | 13, -0.25 | 6, -0.22 | 29, -0.94 |
| 185.1 | A | 6, -0.36 | 58, -2.23 | 0, -0.01 | 8, -0.27 | 26, -0.90 |
| 190.7 | A | 5, -0.43 | 45, -2.01 | 17, -0.36 | 4, -0.18 | 23, -0.91 |
| 191.2 | A | 5, -0.28 | 48, -1.84 | 2, -0.02 | 3, -0.09 | 8, -0.24 |
| 192.7 | A | 8, -0.46 | 62, -2.38 | 0, -0.01 | 6, -0.21 | 21, -0.71 |
| 196.1 | A | 3, -0.18 | 57, -2.32 | 1, -0.03 | 6, -0.24 | 22, -0.80 |
| 197.4 | A | 8, -0.49 | 60, -2.45 | 1, -0.01 | 12, -0.45 | 15, -0.55 |
| 199.4 | A | 11, -0.71 | 62, -2.60 | 0, 0.00 | 8, -0.30 | 15, -0.54 |
| 199.9 | A | 9, -0.59 | 58, -2.41 | 0, -0.01 | 8, -0.27 | 11, -0.40 |
| 206.7 | A | 9, -0.73 | 59, -2.53 | 1, -0.02 | 4, -0.14 | 13, -0.48 |
| 208.3 | A | 14, -0.95 | 67, -2.81 | 0, -0.01 | 2, -0.06 | 12, -0.44 |
| 209.2 | A | 8, -0.50 | 61, -2.59 | 4, -0.09 | 2, -0.09 | 12, -0.44 |
| 216.9 | A | 5, -0.35 | 45, -2.02 | 13, -0.31 | 11, -0.42 | 21, -0.89 |
| 222.7 | A | 6, -0.44 | 46, -2.05 | 1, -0.02 | 13, -0.55 | 31, -1.18 |
| 224.9 | A | 4, -0.28 | 42, -1.95 | 7, -0.17 | 8, -0.32 | 26, -1.06 |
| 226.6 | A | 1, -0.05 | 33, -1.53 | 1, -0.01 | 1, -0.06 | 2, -0.05 |
| 230.4 | A | 5, -0.36 | 41, -1.92 | 8, -0.19 | 5, -0.22 | 34, -1.36 |
| 236.6 | A | 0, -0.04 | 37, -1.83 | 0, -0.01 | 4, -0.18 | 7, -0.26 |
| 243.0 | A | 0, -0.03 | 33, -1.66 | 0, 0.00 | 4, -0.18 | 3, -0.11 |
| 255.8 | A | 0, -0.02 | 69, -3.66 | 0, 0.00 | 25, -1.19 | 2, -0.11 |
| 257.2 | A | 0, -0.01 | 68, -3.57 | 0, 0.00 | 23, -1.09 | 1, -0.02 |
| 261.8 | A | 0, -0.01 | 67, -3.64 | 0, 0.00 | 29, -1.40 | 0, -0.02 |
| 270.9 | A | 0, -0.01 | 74, -4.32 | 2, -0.05 | 17, -0.95 | 0, -0.01 |
| 273.0 | A | 0, -0.01 | 78, -4.20 | 4, -0.12 | 14, -0.61 | 0, -0.02 |
| 282.5 | A | 0, -0.02 | 72, -4.16 | 0, 0.00 | 24, -1.27 | 0, -0.01 |
| 292.5 | A | 0, -0.03 | 64, -3.80 | 0, 0.00 | 32, -1.75 | 3, -0.15 |
| 294.5 | A | 0, -0.01 | 62, -3.76 | 0, 0.00 | 34, -1.87 | 2, -0.09 |
| 308.8 | A | 0, -0.05 | 67, -4.26 | 0, 0.00 | 31, -1.78 | 0, -0.01 |
| 341.6 | A | 10, -1.15 | 72, -5.12 | 0, 0.00 | 0, -0.01 | 18, -1.11 |
| 347.5 | A | 12, -1.46 | 69, -5.06 | 0, 0.00 | 0, -0.01 | 18, -1.12 |
| 352.6 | A | 9, -1.09 | 73, -5.39 | 0, 0.00 | 0, 0.00 | 18, -1.12 |
| 510.5 | A | 68, -10.95 | 30, -3.16 | 0, 0.00 | 0, -0.01 | 2, -0.20 |
| 523.9 | A | 69, -11.36 | 27, -2.81 | 0, 0.00 | 0, -0.02 | 5, -0.43 |
| 530.0 | A | 67, -11.27 | 31, -3.41 | 0, 0.00 | 0, -0.01 | 2, -0.17 |
| 536.6 | A | 71, -12.02 | 24, -2.63 | 0, 0.00 | 0, -0.02 | 5, -0.45 |
| 548.1 | A | 66, -11.47 | 32, -3.64 | 0, 0.00 | 0, -0.01 | 2, -0.17 |
| 554.8 | A | 67, -11.70 | 31, -3.46 | 0, 0.00 | 0, -0.01 | 2, -0.22 |
| 562.4 | A | 66, -11.70 | 34, -3.95 | 0, 0.00 | 0, 0.00 | 0, -0.02 |
| 578.7 | A | 66, -12.07 | 33, -3.96 | 0, 0.00 | 0, 0.00 | 1, -0.08 |
| 585.4 | A | 66, -12.18 | 34, -4.05 | 0, 0.00 | 0, -0.01 | 0, -0.05 |

For a small change of mass, or a mode that the element dominates, and unless the mode mixes with a near one of its own symmetry, a shift is close to ω[√(1 − s(1 − m/m′)) − 1], where m and m′ are the two masses and s is the element's share of the kinetic energy. That is exact for a diatomic molecule, and for any mode to first order in the change of mass. For the mode at 585 cm⁻¹ (A) with ³⁰Si that is 585.4 × [√(1 − 0.655 × 0.0630) − 1] = -12.21 cm⁻¹, against -12.18 from the whole matrix. The shifts are harmonic, and leave out the change of volume and the disorder of a mixture of isotopes.

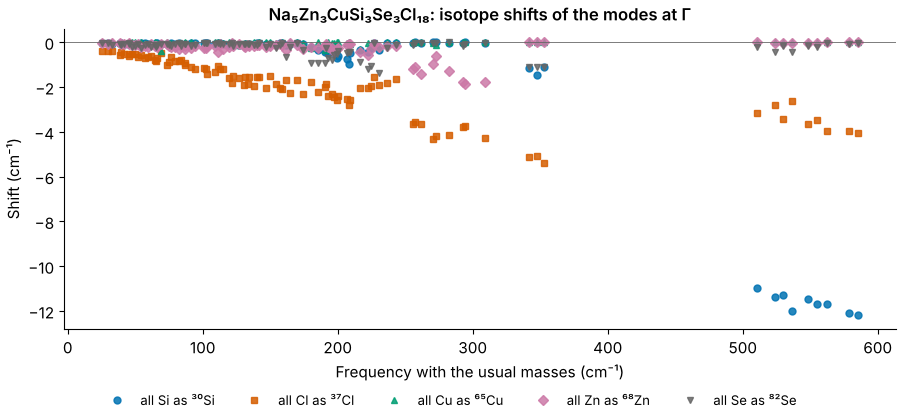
How far each real mode at Γ of polymorph F1 of Na5Zn3CuSi3Se3Cl18 moves when all atoms of one element are given another isotope's mass.
